# Growing a film: the amorphous limit and substrates: Ba4Ti3Si3, polymorph S13

Ba4Ti3Si3 is treated as an alloy, with no charges.

Five copies of S1, of 100 atoms each, were melted in the learned potential at 3200 K, which is superheated and no melting point, and held there for 8 ps. Each liquid was relaxed as it stood, and also cooled from 2400 to 640 K at 55 K/ps and then relaxed.

To melt it, the crystal was expanded and heated in steps. The slowest element's mean square displacement in each step, as the median of the five, and then in each held liquid over its second half:
```
1200 K  0.68 Å²
1600 K  1.36 Å²
2000 K  1.87 Å²
2500 K  2.02 Å²
3200 K  9.50 Å²
in the liquids: 27.3 34.0 35.3 25.9 27.9 Å²
```

Energies in meV/atom at 0 K. Strongest Bragg peak (S1 has 1.00; above 0.5 not counted as a glass).
```
melt  quench   E - E(S1)  V/V(S1)  Bragg peak
   1  at once     +194.8     0.94        0.20
   2  at once     +219.7     0.97        0.23
   3  at once     +246.7     0.95        0.26
   4  at once     +158.6     0.94        0.25
   5  at once     +226.2     0.97        0.21
   1  cooled      +145.7     0.92        0.18
   2  cooled      +134.3     0.97        0.20
   3  cooled      +131.0     0.93        0.34
   4  cooled      +102.5     0.95        0.20
   5  cooled      +125.1     0.97        0.27
at once: 5 glasses, lowest +158.6, mean +209.2, standard deviation 33.8
cooled: 5 glasses, lowest +102.5, mean +127.7, standard deviation 16.0
```

The samples are small and were cooled in picoseconds, so a real amorphous film would lie lower, and the limit is an upper bound. The standard deviation is between melts, and leaves out the error of the potential. Only lattices were compared, with nothing calculated of the interface or of reactions at it. Matches in large cells often arise by chance.

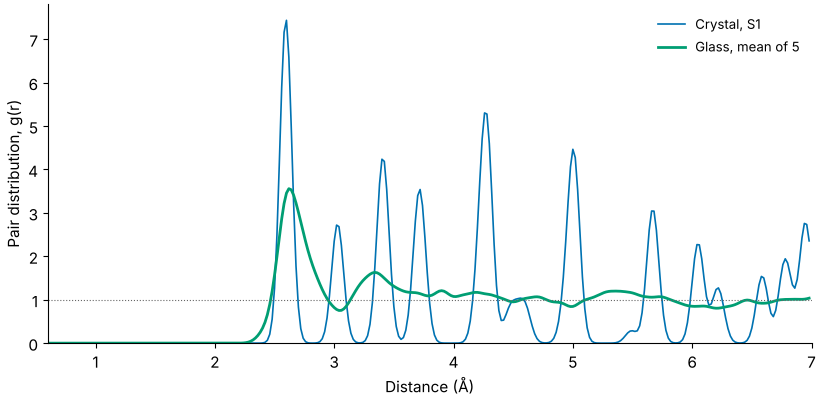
The pair distribution of all atoms in S1 and in the cooled glasses, broadened by 0.05 Å.

Each close polymorph's matches follow. Planes are indexed in the conventional cell on the first line, and a positive strain stretches the film.

```
S13: P1, a b c 7.533 12.701 20.108, angles 76.2 84.4 89.5, from DFT
substrate  face        film plane  cells, film:substrate  area (Å²)  film's strains (%)
Pt         (1 1 1)     (0 0 1)                      1:14       93.6  +0.31 -2.51
substrates that match: 1 of 29
```

```
S1: P4/nmm, a b c 4.287 4.287 37.516, angles 90.0 90.0 90.0, from DFT
substrate  face        film plane  cells, film:substrate  area (Å²)  film's strains (%)
MgO        (0 0 1)     (0 0 1)                       1:2       17.5  -2.34 -2.34
InP        (0 0 1)     (0 0 1)                       1:1       17.3  -2.90 -2.90
BaF2       (0 0 1)     (0 0 1)                       1:1       19.0  +1.71 +1.71
KCl        (0 0 1)     (0 0 1)                       1:1       19.4  +2.77 +2.77
substrates that match: 4 of 29
```

```
S3: P4/nmm, a b c 4.271 4.271 38.454, angles 90.0 90.0 90.0, from DFT
substrate  face        film plane  cells, film:substrate  area (Å²)  film's strains (%)
MgO        (0 0 1)     (0 0 1)                       1:2       17.5  -1.97 -1.97
InP        (0 0 1)     (0 0 1)                       1:1       17.3  -2.54 -2.54
BaF2       (0 0 1)     (0 0 1)                       1:1       19.0  +2.08 +2.08
substrates that match: 3 of 29
```

```
S5: Cm, a b c 6.085 6.085 74.029, angles 90.0 90.0 90.0, from DFT
substrate  face        film plane  cells, film:substrate  area (Å²)  film's strains (%)
MgO        (0 0 1)     (0 0 1)                       1:2       17.5  -2.70 -2.70
BaF2       (0 0 1)     (0 0 1)                       1:1       19.0  +1.33 +1.33
KCl        (0 0 1)     (0 0 1)                       1:1       19.4  +2.39 +2.39
substrates that match: 3 of 29
```

```
S8: Cm, a b c 6.087 6.087 111.335, angles 90.0 90.0 90.0, from DFT
substrate  face        film plane  cells, film:substrate  area (Å²)  film's strains (%)
MgO        (0 0 1)     (0 0 1)                       1:2       17.5  -2.73 -2.73
BaF2       (0 0 1)     (0 0 1)                       1:1       19.0  +1.30 +1.30
KCl        (0 0 1)     (0 0 1)                       1:1       19.4  +2.36 +2.36
substrates that match: 3 of 29
```

```
S7: Cm, a b c 6.088 6.088 110.825, angles 90.0 90.0 90.0, from DFT
substrate  face        film plane  cells, film:substrate  area (Å²)  film's strains (%)
MgO        (0 0 1)     (0 0 1)                       1:2       17.5  -2.74 -2.74
BaF2       (0 0 1)     (0 0 1)                       1:1       19.0  +1.29 +1.29
KCl        (0 0 1)     (0 0 1)                       1:1       19.4  +2.35 +2.34
substrates that match: 3 of 29
```

```
S2: Cm, a b c 6.067 6.067 107.993, angles 90.0 90.0 90.0, from DFT
substrate  face        film plane  cells, film:substrate  area (Å²)  film's strains (%)
MgO        (0 0 1)     (0 0 1)                       1:2       17.5  -2.41 -2.41
InP        (0 0 1)     (0 0 1)                       1:1       17.3  -2.98 -2.98
BaF2       (0 0 1)     (0 0 1)                       1:1       19.0  +1.63 +1.62
KCl        (0 0 1)     (0 0 1)                       1:1       19.4  +2.69 +2.69
substrates that match: 4 of 29
```

```
S6: Cm, a b c 6.083 6.083 109.889, angles 90.0 90.0 90.0, from DFT
substrate  face        film plane  cells, film:substrate  area (Å²)  film's strains (%)
MgO        (0 0 1)     (0 0 1)                       1:2       17.5  -2.66 -2.66
BaF2       (0 0 1)     (0 0 1)                       1:1       19.0  +1.37 +1.37
KCl        (0 0 1)     (0 0 1)                       1:1       19.4  +2.43 +2.43
substrates that match: 3 of 29
```

```
S4: Cm, a b c 6.068 6.068 107.996, angles 90.0 90.0 90.0, from DFT
substrate  face        film plane  cells, film:substrate  area (Å²)  film's strains (%)
MgO        (0 0 1)     (0 0 1)                       1:2       17.5  -2.42 -2.42
InP        (0 0 1)     (0 0 1)                       1:1       17.3  -2.98 -2.98
BaF2       (0 0 1)     (0 0 1)                       1:1       19.0  +1.62 +1.62
KCl        (0 0 1)     (0 0 1)                       1:1       19.4  +2.68 +2.68
substrates that match: 4 of 29
```

Those substrates' conventional cells, in Å, as relaxed in r²SCAN+rVV10:
```
Pt       Fm-3m     3.929 3.929 3.929
MgO      Fm-3m     4.187 4.187 4.187
InP      F-43m     5.887 5.887 5.887
BaF2     Fm-3m     6.166 6.166 6.166
KCl      Fm-3m     6.230 6.230 6.230
```
